# Thermal expansion and heat capacity: Cs3ReS3F, polymorph S3

The nominal charges in Cs3ReS3F are Cs +1, Re +4, S -2 and F -1.

The phonons here are calculated in the learned interatomic potential that was used for the structure search.

A harmonic crystal doesn't expand. A real one does because its frequencies change with strain, so that straining it can lower the phonons' free energy at the cost of some elastic energy. Two routes are taken. The first expands to first order about the static structure, which gives every direction. The second finds the least of the free energy over several volumes, which also gives the bulk modulus against temperature, but it keeps the static shape of the cell at each volume. Neither includes the change of frequency that the phonons' own amplitudes bring.

## Polymorph S3

The structure (Cm, 16 atoms) was taken from DFT and relaxed again in the learned potential, since phonons need a structure at rest in the forces that are used. Its volume went from 30.095 to 29.620 Å³ per atom, a change of −1.6%, and the furthest that an atom moved within the cell was 0.029 Å. The conventional cell is then a = 15.558, b = 7.851 and c = 7.958 Å, with α = 90.0°, β = 102.8° and γ = 90.0°.

The force constants come from moving each of the 16 atoms of the primitive cell by ±0.02 Å along three axes, in a supercell of 1488 atoms whose shortest repeat is 37.4 Å. On a mesh of 10×10×10 wave vectors, which avoids Γ, the frequencies reach 13.87 THz and average 4.48 THz. The lowest is 0.13 THz, so none is imaginary.

The mesh's modes are spread as follows, per atom of the crystal. Each mode is divided among the elements by their shares of its kinetic energy.

| Frequency (THz) | All | F | S | Cs | Re |
| --- | --- | --- | --- | --- | --- |
| 0.00 to 0.46 | 0.0104 | 0.0003 | 0.0014 | 0.0061 | 0.0026 |
| 0.46 to 0.92 | 0.1442 | 0.0020 | 0.0175 | 0.1000 | 0.0248 |
| 0.92 to 1.39 | 0.2620 | 0.0036 | 0.0202 | 0.2078 | 0.0304 |
| 1.39 to 1.85 | 0.3210 | 0.0042 | 0.0255 | 0.2518 | 0.0395 |
| 1.85 to 2.31 | 0.4024 | 0.0056 | 0.0370 | 0.3154 | 0.0444 |
| 2.31 to 2.77 | 0.1900 | 0.0020 | 0.0360 | 0.1238 | 0.0282 |
| 2.77 to 3.24 | 0.1466 | 0.0024 | 0.0514 | 0.0762 | 0.0167 |
| 3.24 to 3.70 | 0.1109 | 0.0265 | 0.0652 | 0.0139 | 0.0053 |
| 3.70 to 4.16 | 0.1023 | 0.0393 | 0.0551 | 0.0060 | 0.0019 |
| 4.16 to 4.62 | 0.1724 | 0.0899 | 0.0723 | 0.0082 | 0.0020 |
| 4.62 to 5.09 | 0.1553 | 0.0515 | 0.0897 | 0.0044 | 0.0096 |
| 5.09 to 5.55 | 0.3256 | 0.0285 | 0.2519 | 0.0051 | 0.0401 |
| 5.55 to 6.01 | 0.1408 | 0.0467 | 0.0769 | 0.0034 | 0.0138 |
| 6.01 to 6.47 | 0.0646 | 0.0592 | 0.0028 | 0.0024 | 0.0002 |
| 6.47 to 6.93 | 0.0141 | 0.0129 | 0.0006 | 0.0005 | 0.0001 |
| 7.40 to 7.86 | 0.0625 | 0.0000 | 0.0036 | 0.0000 | 0.0588 |
| 12.48 to 12.94 | 0.1150 | 0.0001 | 0.0911 | 0.0000 | 0.0238 |
| 12.94 to 13.41 | 0.1540 | 0.0002 | 0.1309 | 0.0000 | 0.0229 |
| 13.41 to 13.87 | 0.1060 | 0.0002 | 0.0958 | 0.0001 | 0.0100 |

### Heat capacity and entropy

With x = hν/kT, a mode adds k·x²eˣ/(eˣ − 1)² to the heat capacity, k[x/(eˣ − 1) − ln(1 − e⁻ˣ)] to the entropy, and hν/2 + kT ln(1 − e⁻ˣ) to the free energy. These are averaged over the mesh, and given per atom. The mean square frequency is 33.72 THz², which corresponds to a Debye temperature of (h/k)·√(5⟨ν²⟩/3) = 360 K.

| T (K) | Free energy (meV) | Energy (meV) | Entropy (k) | Cv (k) | Cv (J/(g K)) |
| --- | --- | --- | --- | --- | --- |
| 0 | 27.82 | 27.82 | 0.0000 | 0.0000 | 0.0000 |
| 30 | 27.43 | 28.63 | 0.4651 | 0.8199 | 0.0779 |
| 40 | 26.91 | 29.47 | 0.7436 | 1.1218 | 0.1066 |
| 50 | 26.15 | 30.55 | 1.0219 | 1.3745 | 0.1306 |
| 75 | 23.23 | 34.04 | 1.6733 | 1.8329 | 0.1741 |
| 100 | 19.00 | 38.32 | 2.2431 | 2.1215 | 0.2016 |
| 125 | 13.62 | 43.12 | 2.7387 | 2.3160 | 0.2200 |
| 150 | 7.24 | 48.26 | 3.1739 | 2.4554 | 0.2333 |
| 200 | −8.07 | 59.27 | 3.9076 | 2.6373 | 0.2506 |
| 250 | −26.25 | 70.89 | 4.5087 | 2.7452 | 0.2608 |
| 300 | −46.79 | 82.87 | 5.0156 | 2.8129 | 0.2673 |
| 350 | −69.37 | 95.09 | 5.4528 | 2.8576 | 0.2715 |
| 400 | −93.71 | 107.48 | 5.8365 | 2.8883 | 0.2744 |
| 450 | −119.60 | 119.97 | 6.1781 | 2.9103 | 0.2765 |
| 500 | −146.89 | 132.55 | 6.4856 | 2.9264 | 0.2780 |
| 600 | −205.16 | 157.87 | 7.0212 | 2.9481 | 0.2801 |
| 700 | −267.67 | 183.33 | 7.4767 | 2.9615 | 0.2814 |
| 800 | −333.85 | 208.89 | 7.8728 | 2.9703 | 0.2822 |
| 900 | −403.23 | 234.52 | 8.2230 | 2.9764 | 0.2828 |
| 1000 | −475.46 | 260.19 | 8.5369 | 2.9808 | 0.2832 |

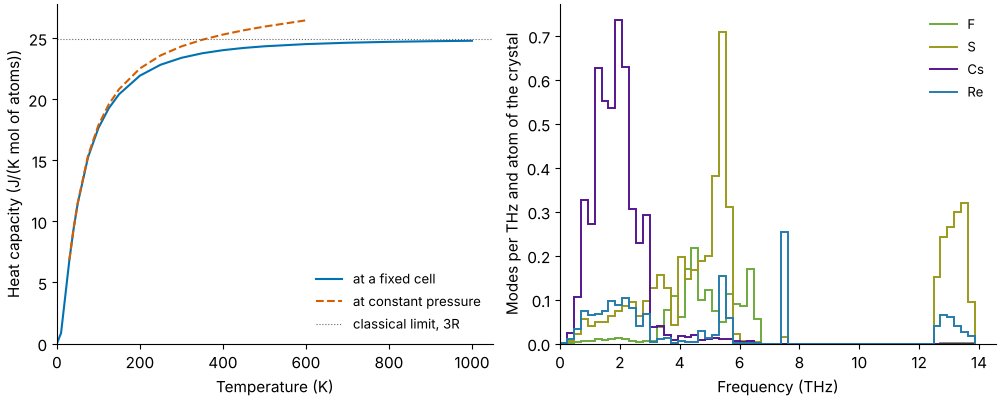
The lattice's heat capacity in S3 (left), and the density of the phonons from which it comes, divided among the elements by their shares of each mode's kinetic energy (right). The curve at constant pressure ends before the strain from warming passes 1.7% in the mean or 3% in one direction.

### Stiffness

The cell was strained by ±0.6% in each of the six Voigt directions, with shears as engineering strains, and its atoms were relaxed each time. x, y and z are the Cartesian axes in which the conventional cell's unit vectors are a = (1.000, 0.000, 0.000), b = (0.000, 1.000, 0.000), c = (−0.222, 0.000, 0.975). Stresses are in GPa, and positive in tension.

| Strain | xx | yy | zz | yz | xz | xy | Energy (meV/atom) | Largest shift (Å) |
| --- | --- | --- | --- | --- | --- | --- | --- | --- |
| +xx | 0.194 | 0.071 | 0.134 | 0.000 | −0.018 | 0.000 | 0.107 | 0.025 |
| −xx | −0.195 | −0.076 | −0.144 | 0.000 | 0.022 | 0.000 | 0.108 | 0.031 |
| +yy | 0.071 | 0.237 | 0.074 | 0.000 | 0.003 | 0.000 | 0.132 | 0.016 |
| −yy | −0.075 | −0.246 | −0.079 | 0.000 | −0.003 | 0.000 | 0.136 | 0.015 |
| +zz | 0.134 | 0.073 | 0.221 | 0.000 | 0.010 | 0.000 | 0.124 | 0.020 |
| −zz | −0.143 | −0.079 | −0.231 | 0.000 | −0.012 | 0.000 | 0.127 | 0.020 |
| +yz | −0.002 | −0.002 | −0.002 | 0.062 | 0.000 | 0.001 | 0.034 | 0.012 |
| −yz | −0.002 | −0.002 | −0.002 | −0.062 | 0.000 | −0.001 | 0.034 | 0.012 |
| +xz | −0.021 | 0.002 | 0.009 | 0.000 | 0.082 | 0.000 | 0.045 | 0.014 |
| −xz | 0.019 | −0.004 | −0.012 | 0.000 | −0.081 | 0.000 | 0.045 | 0.016 |
| +xy | −0.001 | −0.001 | −0.002 | 0.001 | 0.001 | 0.057 | 0.032 | 0.012 |
| −xy | −0.001 | −0.001 | −0.002 | −0.001 | 0.001 | −0.057 | 0.032 | 0.012 |

Each column of the stiffness is the difference between two such stresses over 0.012. So C₁₁ = (0.194 − (−0.195))/0.012 = 32.4 GPa. Making the matrix symmetric and giving it the relaxed structure's symmetry changes no entry by more than 0.1 GPa.

| C (GPa) | xx | yy | zz | yz | xz | xy |
| --- | --- | --- | --- | --- | --- | --- |
| xx | 32.4 | 12.3 | 23.1 | 0.0 | −3.3 | 0.0 |
| yy | 12.3 | 40.3 | 12.7 | 0.0 | 0.5 | 0.0 |
| zz | 23.1 | 12.7 | 37.7 | 0.0 | 1.8 | 0.0 |
| yz | 0.0 | 0.0 | 0.0 | 10.3 | 0.0 | 0.1 |
| xz | −3.3 | 0.5 | 1.8 | 0.0 | 13.6 | 0.0 |
| xy | 0.0 | 0.0 | 0.0 | 0.1 | 0.0 | 9.5 |

Its least eigenvalue is 8.8 GPa, so it resists every strain. Its inverse is the compliance S, and one over the sum of S's upper left nine entries is the static bulk modulus under even pressure, 22.7 GPa.

### Grüneisen parameters

The force constants were calculated again in each of the twelve strained cells. A mode with eigenvector e and angular frequency ω then has γᵢ = −⟨e|∂D/∂εᵢ|e⟩/(2ω²) = −∂ln ω/∂εᵢ, where D is the dynamical matrix, and its volume parameter is the mean of γ along x, y and z. The optical modes at Γ are these. Each tensor is given the relaxed structure's symmetry, since a supercell can have less. Modes within 0.005 THz share their mean. No separate long-range electric term is added to the phonons, so the splitting of longitudinal from transverse optical modes is missing at Γ and rough near it.

| Mode | THz | Mostly | γ xx | γ yy | γ zz | γ volume |
| --- | --- | --- | --- | --- | --- | --- |
| 4 | 0.70 | Cs 88% | −4.78 | −1.08 | 2.00 | −1.29 |
| 5 | 1.18 | Cs 97% | 3.18 | 2.59 | 3.70 | 3.16 |
| 6 | 1.22 | Cs 96% | 3.06 | 4.76 | 3.79 | 3.87 |
| 7 | 1.33 | Cs 92% | 1.36 | 2.74 | 2.23 | 2.11 |
| 8 | 1.35 | Cs 92% | 4.72 | 2.97 | 3.24 | 3.64 |
| 9 | 1.47 | Cs 93% | 1.55 | 1.29 | 3.65 | 2.16 |
| 10 | 1.64 | Cs 46% | 1.26 | 2.02 | 1.80 | 1.69 |
| 11 | 1.73 | Cs 75% | 3.01 | 2.21 | 1.58 | 2.27 |
| 12 | 1.90 | Cs 96% | 2.13 | 2.23 | 2.66 | 2.34 |
| 13 | 1.94 | Cs 44% | 1.61 | 1.81 | 0.62 | 1.35 |
| 14 | 1.98 | Cs 67% | 1.44 | 1.70 | 2.29 | 1.81 |
| 15 | 2.12 | Cs 79% | 1.71 | 0.89 | 2.25 | 1.62 |
| 16 | 2.14 | Cs 63% | 0.21 | 2.08 | 1.14 | 1.14 |
| 17 | 2.17 | Cs 77% | 1.98 | 0.94 | 2.23 | 1.72 |
| 18 | 2.26 | Cs 90% | 0.69 | 3.15 | 0.41 | 1.42 |
| 19 | 2.32 | Cs 84% | 2.75 | 0.90 | 1.87 | 1.84 |
| 20 | 2.44 | Cs 91% | 1.39 | 0.57 | 2.48 | 1.48 |
| 21 | 2.62 | S 49% | 2.83 | 0.63 | 1.44 | 1.63 |
| 22 | 2.76 | Cs 73% | 1.45 | 2.39 | 1.83 | 1.89 |
| 23 | 2.99 | Cs 88% | 1.15 | 1.36 | 1.95 | 1.49 |
| 24 | 3.25 | S 66% | 2.06 | 1.53 | 1.58 | 1.72 |
| 25 | 3.46 | S 61% | 1.92 | 2.71 | 1.93 | 2.19 |
| 26 | 3.53 | F 68% | 1.70 | 4.03 | 2.20 | 2.64 |
| 27 | 4.17 | S 90% | 0.54 | 1.16 | 0.55 | 0.75 |
| 28 | 4.35 | F 82% | 1.34 | 2.61 | 1.83 | 1.93 |
| 29 | 4.40 | F 63% | 0.76 | 2.51 | 1.00 | 1.42 |
| 30 | 4.47 | S 70% | 1.01 | 1.77 | 1.03 | 1.27 |
| 31 | 4.73 | S 73% | 0.60 | 0.64 | 0.68 | 0.64 |
| 32 | 4.97 | F 66% | 1.14 | 1.86 | 1.13 | 1.38 |
| 33 | 5.11 | S 92% | 1.11 | 0.55 | 0.75 | 0.81 |
| 34 | 5.12 | S 95% | 0.81 | 0.85 | 0.38 | 0.68 |
| 35 | 5.41 | S 80% | 0.29 | 0.29 | 0.62 | 0.40 |
| 36 | 5.42 | S 80% | 1.08 | 0.70 | 0.67 | 0.82 |
| 37 | 5.46 | S 57% | 0.54 | 0.75 | 0.39 | 0.56 |
| 38 | 5.62 | F 81% | 1.55 | 1.79 | 1.63 | 1.66 |
| 39 | 5.70 | S 77% | 0.84 | 0.53 | 0.46 | 0.61 |
| 40 | 5.71 | S 73% | 0.83 | 1.06 | 0.83 | 0.91 |
| 41 | 6.46 | F 93% | 1.38 | 1.75 | 1.42 | 1.52 |
| 42 | 7.55 | Re 94% | 0.15 | 0.10 | 0.08 | 0.11 |
| 43 | 12.59 | S 79% | 0.42 | 0.21 | 0.39 | 0.34 |
| 44 | 12.81 | S 79% | 0.34 | 0.13 | 0.44 | 0.30 |
| 45 | 12.94 | S 80% | 0.38 | 0.35 | 0.31 | 0.35 |
| 46 | 13.17 | S 95% | 0.31 | 0.21 | 0.42 | 0.32 |
| 47 | 13.24 | S 79% | 0.22 | 0.25 | 0.34 | 0.27 |
| 48 | 13.66 | S 97% | 0.30 | 0.18 | 0.31 | 0.26 |

Over the whole mesh, with the branches numbered by frequency at each wave vector:

| Branch | Range (THz) | Mean γ | Its standard deviation | Heat capacity at 300 K (k) | Mostly |
| --- | --- | --- | --- | --- | --- |
| 1 | 0.13 to 0.83 | 2.66 | 1.34 | 0.999 | Cs 72% |
| 2 | 0.16 to 0.97 | 2.76 | 0.89 | 0.999 | Cs 63% |
| 3 | 0.25 to 1.16 | 2.38 | 0.99 | 0.998 | Cs 66% |
| 4 | 0.71 to 1.24 | 2.66 | 0.82 | 0.997 | Cs 78% |
| 5 | 1.07 to 1.32 | 2.72 | 0.65 | 0.997 | Cs 83% |
| 6 | 1.17 to 1.43 | 2.33 | 0.55 | 0.996 | Cs 82% |
| 7 | 1.27 to 1.51 | 2.25 | 0.39 | 0.996 | Cs 82% |
| 8 | 1.35 to 1.60 | 2.21 | 0.35 | 0.995 | Cs 85% |
| 9 | 1.42 to 1.66 | 2.03 | 0.19 | 0.995 | Cs 82% |
| 10 | 1.51 to 1.72 | 1.97 | 0.21 | 0.994 | Cs 74% |
| 11 | 1.59 to 1.77 | 1.85 | 0.24 | 0.994 | Cs 75% |
| 12 | 1.72 to 1.91 | 1.87 | 0.28 | 0.993 | Cs 79% |
| 13 | 1.81 to 2.03 | 1.59 | 0.28 | 0.992 | Cs 77% |
| 14 | 1.89 to 2.07 | 1.63 | 0.23 | 0.992 | Cs 80% |
| 15 | 1.97 to 2.14 | 1.58 | 0.22 | 0.991 | Cs 82% |
| 16 | 2.02 to 2.19 | 1.57 | 0.24 | 0.991 | Cs 78% |
| 17 | 2.07 to 2.24 | 1.65 | 0.21 | 0.990 | Cs 80% |
| 18 | 2.17 to 2.33 | 1.64 | 0.19 | 0.989 | Cs 72% |
| 19 | 2.26 to 2.43 | 1.63 | 0.16 | 0.989 | Cs 70% |
| 20 | 2.33 to 2.57 | 1.56 | 0.14 | 0.987 | Cs 55% |
| 21 | 2.50 to 2.71 | 1.53 | 0.17 | 0.985 | Cs 77% |
| 22 | 2.70 to 2.92 | 1.64 | 0.12 | 0.983 | Cs 56% |
| 23 | 2.84 to 3.02 | 1.55 | 0.15 | 0.982 | Cs 66% |
| 24 | 3.13 to 3.32 | 1.84 | 0.11 | 0.978 | S 73% |
| 25 | 3.29 to 3.53 | 1.86 | 0.30 | 0.975 | S 66% |
| 26 | 3.55 to 3.93 | 2.29 | 0.33 | 0.971 | F 66% |
| 27 | 3.97 to 4.17 | 0.98 | 0.23 | 0.965 | S 77% |
| 28 | 4.12 to 4.39 | 1.70 | 0.23 | 0.962 | F 68% |
| 29 | 4.34 to 4.49 | 1.29 | 0.33 | 0.959 | S 60% |
| 30 | 4.45 to 4.71 | 1.64 | 0.20 | 0.957 | F 67% |
| 31 | 4.68 to 4.82 | 0.79 | 0.20 | 0.953 | S 67% |
| 32 | 4.90 to 5.11 | 1.15 | 0.23 | 0.948 | S 50% |
| 33 | 5.04 to 5.14 | 0.78 | 0.09 | 0.946 | S 85% |
| 34 | 5.13 to 5.32 | 0.91 | 0.21 | 0.944 | S 73% |
| 35 | 5.30 to 5.42 | 0.69 | 0.12 | 0.941 | S 83% |
| 36 | 5.41 to 5.47 | 0.58 | 0.11 | 0.939 | S 80% |
| 37 | 5.45 to 5.50 | 0.48 | 0.10 | 0.938 | S 70% |
| 38 | 5.50 to 5.64 | 0.87 | 0.40 | 0.937 | S 63% |
| 39 | 5.64 to 5.76 | 0.76 | 0.23 | 0.933 | S 70% |
| 40 | 5.70 to 6.20 | 1.40 | 0.36 | 0.929 | F 65% |
| 41 | 6.18 to 6.66 | 1.51 | 0.05 | 0.917 | F 92% |
| 42 | 7.54 to 7.57 | 0.09 | 0.01 | 0.887 | Re 94% |
| 43 | 12.52 to 12.81 | 0.35 | 0.01 | 0.718 | S 80% |
| 44 | 12.78 to 13.10 | 0.30 | 0.02 | 0.710 | S 79% |
| 45 | 12.94 to 13.21 | 0.32 | 0.02 | 0.704 | S 82% |
| 46 | 13.14 to 13.39 | 0.30 | 0.02 | 0.698 | S 88% |
| 47 | 13.24 to 13.59 | 0.30 | 0.02 | 0.689 | S 90% |
| 48 | 13.56 to 13.87 | 0.29 | 0.01 | 0.682 | S 90% |

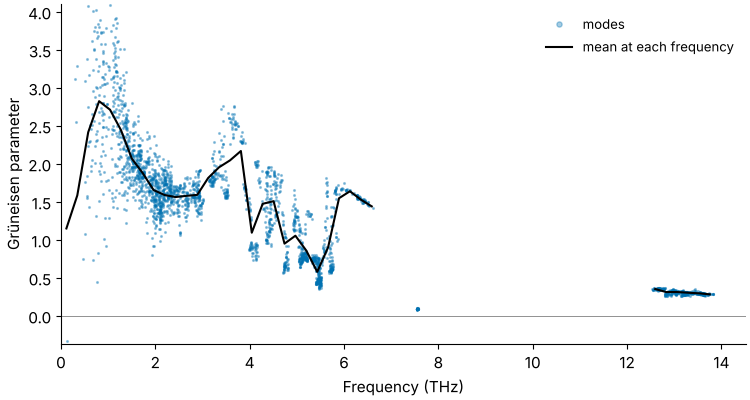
The volume Grüneisen parameters of 2,500 modes of S3 picked at random from the mesh, of which 11 lie outside the plot. A positive one softens as the crystal swells. Modes with a negative one hold 0.1% of the heat capacity at 300 K.

### Expansion to first order

Warming at a fixed cell builds up a thermal pressure, positive in compression, whose slope with temperature is Σ c·γᵢ/V over the modes, where c is a mode's heat capacity. Letting the cell yield turns that into α = S·Σ c·γ/V. At 300 K, Cv = 2.8129 k per atom and V = 29.620 Å³ per atom, so Cv/V = 1.3112 MPa/K.

| Direction | γ, weighted by heat capacity | Thermal pressure's slope (MPa/K) | α (10⁻⁶/K) |
| --- | --- | --- | --- |
| xx | 1.231 | 1.614 | 6.40 |
| yy | 1.615 | 2.117 | 38.21 |
| zz | 1.610 | 2.110 | 39.55 |
| yz | 0.000 | 0.000 | 0.00 |
| xz | −0.023 | −0.030 | −7.28 |
| xy | 0.000 | 0.000 | 0.00 |

The first three add up to a volume coefficient of 84.2×10⁻⁶/K, and the shears are engineering strains. The tensor's principal values are 6.0, 38.2, 39.9×10⁻⁶/K. Zero-point motion alone swells the static cell by 0.62% in volume. The heat capacity at constant pressure adds T·V·α·C·α, which is 0.1126 k per atom at 300 K.

| T (K) | γ = αBV/Cv | α along a (10⁻⁶/K) | along b | along c | α volume | Volume over the static one (%) | Cp (J/(K mol of atoms)) |
| --- | --- | --- | --- | --- | --- | --- | --- |
| 30 | 1.994 | −7.72 | 15.78 | 25.70 | 33.58 | 0.656 | 6.836 |
| 40 | 1.908 | −5.73 | 20.26 | 29.59 | 43.96 | 0.695 | 9.366 |
| 50 | 1.838 | −3.80 | 23.79 | 32.04 | 51.90 | 0.743 | 11.493 |
| 75 | 1.720 | −0.15 | 29.65 | 35.28 | 64.74 | 0.891 | 15.384 |
| 100 | 1.647 | 2.08 | 32.88 | 36.80 | 71.77 | 1.062 | 17.872 |
| 125 | 1.596 | 3.48 | 34.75 | 37.67 | 75.93 | 1.247 | 19.579 |
| 150 | 1.558 | 4.39 | 35.91 | 38.23 | 78.57 | 1.441 | 20.827 |
| 200 | 1.507 | 5.47 | 37.19 | 38.90 | 81.61 | 1.842 | 22.517 |
| 250 | 1.476 | 6.06 | 37.84 | 39.27 | 83.22 | 2.254 | 23.589 |
| 300 | 1.457 | 6.40 | 38.21 | 39.49 | 84.17 | 2.673 | 24.324 |
| 350 | 1.444 | 6.63 | 38.44 | 39.64 | 84.77 | 3.096 | 24.866 |
| 400 | 1.436 | 6.78 | 38.59 | 39.74 | 85.17 | 3.520 | 25.291 |
| 450 | 1.429 | 6.88 | 38.70 | 39.81 | 85.45 | 3.947 | 25.641 |
| 500 | 1.425 | 6.96 | 38.77 | 39.86 | 85.66 | 4.375 | 25.943 |
| 600 | 1.419 | 7.06 | 38.87 | 39.93 | 85.93 | 5.233 | 26.457 |

Under 30 K the mesh is too coarse for the few modes that count. By 700 K the strain from warming has passed 1.7% in the mean or 3% in one direction, and a theory of first order gives no value.

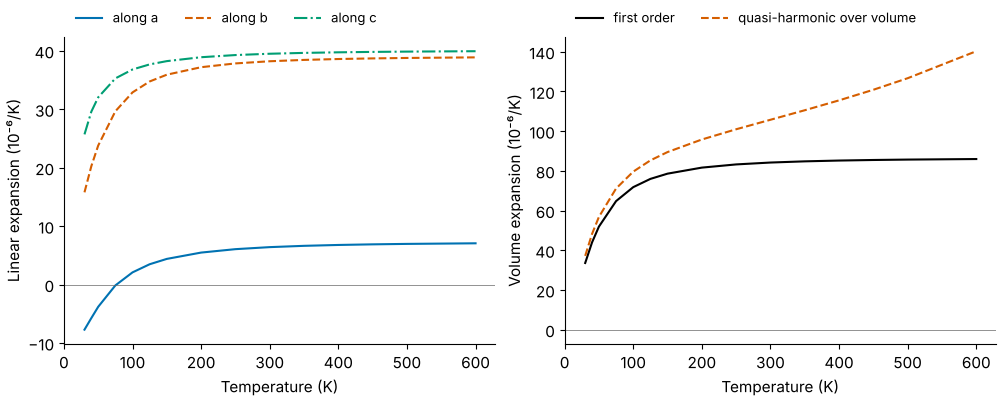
The coefficients of thermal expansion of S3, along the conventional cell's axes to first order (left) and of its volume (right). The first-order curves end before the strain from warming passes 1.7% in the mean or 3% in one direction. The quasi-harmonic curve ends where its least free energy leaves the volumes in the fit, or at 1,000 K.

### The quasi-harmonic approximation over volume

At each of these volumes the cell's shape and the atoms were relaxed in the static potential, and the phonons were calculated again. Energies are in meV per atom, the static one being measured from the static minimum.

| Change (%) | Volume (Å³/atom) | Static energy | Static pressure (GPa) | Lowest mode (THz) | Mean (THz) | Phonons' free energy at 0 K | 300 K | 600 K | 900 K | In the fit |
| --- | --- | --- | --- | --- | --- | --- | --- | --- | --- | --- |
| −3.5 | 28.583 | 2.81 | 0.908 | 0.13 | 4.644 | 28.81 | −42.56 | −196.88 | −390.86 | yes |
| −2.0 | 29.028 | 0.88 | 0.490 | 0.12 | 4.571 | 28.36 | −44.51 | −200.70 | −396.56 | yes |
| −1.0 | 29.324 | 0.22 | 0.236 | 0.12 | 4.527 | 28.09 | −45.63 | −202.88 | −399.82 | yes |
| 0.0 | 29.620 | 0.00 | 0.000 | 0.12 | 4.484 | 27.82 | −46.79 | −205.16 | −403.23 | yes |
| 1.0 | 29.916 | 0.20 | −0.218 | 0.12 | 4.444 | 27.57 | −47.88 | −207.29 | −406.41 | yes |
| 2.0 | 30.212 | 0.80 | −0.419 | 0.12 | 4.405 | 27.32 | −48.99 | −209.45 | −409.65 | yes |
| 3.5 | 30.657 | 2.34 | −0.689 | 0.12 | 4.348 | 26.97 | −50.65 | −212.72 | −414.53 | yes |
| 5.0 | 31.101 | 4.59 | −0.923 | 0.11 | 4.295 | 26.64 | −52.32 | −216.01 | −419.45 | yes |
| 7.0 | 31.693 | 8.50 | −1.183 | 0.11 | 4.228 | 26.23 | −54.68 | −220.67 | −426.42 | yes |
| 9.5 | 32.434 | 14.62 | −1.456 | 0.13i | 4.160 | 25.80 | −56.80 | −224.81 | −432.57 | no |

Modes that are imaginary or under 0.1 THz are left out of the sums, and take their entropy with them. So the fit uses the longest run of volumes round the static one in which a real lowest mode keeps a third of its frequency, the share that is left out changes by under 0.05%, the cell relaxed, and the results lie on smooth curves.

The static energy is fitted by a third-order Birch–Murnaghan curve, which gives the calculated pressures within 0.01 GPa, and the phonons' free energy by a parabola, which misses it at 300 K by at most 0.105 meV per atom. Their sum F is least at the equilibrium volume. There B = V·∂²F/∂V², α = (∂s/∂V)/B with s the entropy, and Cp = Cv + T·V·B·α².

| T (K) | Volume (Å³/atom) | B (GPa) | α volume (10⁻⁶/K) | The same to first order | Cp (J/(K mol of atoms)) |
| --- | --- | --- | --- | --- | --- |
| 0 | 29.8032 | 22.1 | 0.0 | 0.0 | 0.000 |
| 50 | 29.8452 | 21.8 | 56.8 | 51.9 | 11.596 |
| 75 | 29.8934 | 21.5 | 71.1 | 64.7 | 15.488 |
| 100 | 29.9501 | 21.2 | 79.6 | 71.8 | 17.973 |
| 125 | 30.0124 | 20.8 | 85.3 | 75.9 | 19.682 |
| 150 | 30.0777 | 20.5 | 89.4 | 78.6 | 20.938 |
| 200 | 30.2176 | 19.8 | 95.8 | 81.6 | 22.655 |
| 250 | 30.3669 | 19.1 | 100.9 | 83.2 | 23.771 |
| 300 | 30.5240 | 18.4 | 105.7 | 84.2 | 24.570 |
| 350 | 30.6896 | 17.6 | 110.5 | 84.8 | 25.197 |
| 400 | 30.8630 | 16.9 | 115.5 | 85.2 | 25.731 |
| 450 | 31.0457 | 16.2 | 120.8 | 85.5 | 26.217 |
| 500 | 31.2385 | 15.4 | 126.6 | 85.7 | 26.687 |
| 600 | 31.6576 | 13.8 | 140.2 | 85.9 | 27.655 |

By 700 K the least free energy has left the volumes in the fit, and no value is given.

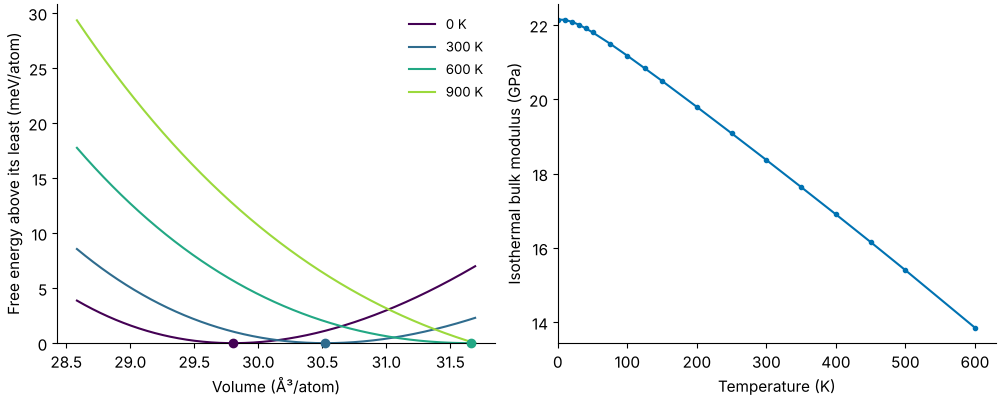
The fitted quasi-harmonic free energy of S3 against volume, each curve measured from its own lowest value, with a dot on each minimum that lies inside the range (left). The bulk modulus is the curvature at the minimum (right).

### Error bars

The first-order calculation was repeated with a supercell of 640 atoms, a mesh of 8×8×8 and strains of ±1.0%. Its lowest mode is 0.13 THz. At 300 K the two runs give the following.

| Run | α along a (10⁻⁶/K) | along b | along c | α volume | γ = αBV/Cv | Static B (GPa) | Cp (J/(K mol of atoms)) | Entropy (J/(K mol of atoms)) |
| --- | --- | --- | --- | --- | --- | --- | --- | --- |
| Main | 6.40 | 38.21 | 39.49 | 84.17 | 1.46 | 22.69 | 24.32 | 41.70 |
| Repeated | 9.64 | 38.85 | 37.68 | 86.25 | 1.50 | 22.74 | 24.36 | 41.70 |

The fit over volume was repeated without an outer volume.

| Fit | B (GPa) | α volume (10⁻⁶/K) |
| --- | --- | --- |
| All volumes | 18.37 | 105.71 |
| Without the smallest | 17.69 | 109.63 |
| Without the largest | 19.36 | 97.14 |

The potential was tested against r²SCAN+rVV10 in a cell of 16 atoms of S3, at rest and with every atom moved at random by about 0.06 Å along each axis, one way and then the opposite way. The part of the forces that changes sign is harmonic, and the part that keeps its sign is anharmonic.

| Part | DFT's rms force (eV/Å) | The potential's over DFT's, by least squares | Rms miss |
| --- | --- | --- | --- |
| Harmonic | 1.3721 | 0.99 | 2% |
| Anharmonic | 0.3185 | 0.99 | 2% |

Scaling each set of constants to match DFT gives a further row. The expansion goes as the cubic constants over the square of the harmonic ones, γ as their plain ratio, B as the harmonic ones, and the entropy as −1.5R times their logarithm.

| Value | Source | Arithmetic | Change |
| --- | --- | --- | --- |
| Volume expansion, first order (10⁻⁶/K) | supercell, mesh and strain | 86.25 − 84.17 | 2.08 |
| Volume expansion, first order (10⁻⁶/K) | the two theories | 105.71 − 84.17 | 21.54 |
| Volume expansion, first order (10⁻⁶/K) | the potential against DFT | 84.17 × (0.99²/0.99 − 1) | −0.84 |
| Volume expansion, quasi-harmonic over volume (10⁻⁶/K) | the two theories | 84.17 − 105.71 | −21.54 |
| Volume expansion, quasi-harmonic over volume (10⁻⁶/K) | the fit's range | 97.14 − 105.71 | −8.57 |
| Volume expansion, quasi-harmonic over volume (10⁻⁶/K) | the potential against DFT | 105.71 × (0.99²/0.99 − 1) | −1.06 |
| Grüneisen parameter, αBV/Cv | supercell, mesh and strain | 1.50 − 1.46 | 0.04 |
| Grüneisen parameter, αBV/Cv | the two theories | 21.54 × 0.0173, which is BV/Cv in 10⁶ K | 0.37 |
| Grüneisen parameter, αBV/Cv | the potential against DFT | 1.46 × (0.99/0.99 − 1) | 0.00 |
| Cp (J/(K mol of atoms)) | supercell, mesh and strain | 24.36 − 24.32 | 0.04 |
| Cp (J/(K mol of atoms)) | the expansion's bar | 2 × 21.66/84.17 × 0.94, which is Cp − Cv | 0.48 |
| Vibrational entropy (J/(K mol of atoms)) | supercell, mesh and strain | 41.70 − 41.70 | 0.00 |
| Vibrational entropy (J/(K mol of atoms)) | the potential against DFT | 1.5R × ln 0.99 | −0.13 |
| Static bulk modulus (GPa) | supercell, mesh and strain | 22.74 − 22.69 | 0.05 |
| Static bulk modulus (GPa) | the potential against DFT | 22.69 × (1/0.99 − 1) | 0.23 |
| Bulk modulus, quasi-harmonic over volume (GPa) | the fit's range | 19.36 − 18.37 | 0.99 |
| Bulk modulus, quasi-harmonic over volume (GPa) | the potential against DFT | 18.37 × (1/0.99 − 1) | 0.19 |

A value's bar is the root of the sum of the squares of its changes, and at least one in the last place that is printed.

## The polymorph's values

| At 300 K | Value | Error bar | The bar covers |
| --- | --- | --- | --- |
| Volume expansion, first order (10⁻⁶/K) | 84.2 | ±21.7 | supercell, mesh and strain; the two theories; the potential against DFT |
| Volume expansion, quasi-harmonic over volume (10⁻⁶/K) | 105.7 | ±23.2 | the two theories; the fit's range; the potential against DFT |
| Grüneisen parameter, αBV/Cv | 1.46 | ±0.37 | supercell, mesh and strain; the two theories; the potential against DFT |
| Cp (J/(K mol of atoms)) | 24.32 | ±0.48 | supercell, mesh and strain; the expansion's bar |
| Vibrational entropy (J/(K mol of atoms)) | 41.70 | ±0.13 | supercell, mesh and strain; the potential against DFT |
| Static bulk modulus (GPa) | 22.7 | ±0.2 | supercell, mesh and strain; the potential against DFT |
| Bulk modulus, quasi-harmonic over volume (GPa) | 18.4 | ±1.0 | the fit's range; the potential against DFT |
| Cp (J/(g K)) | 0.278 | ±0.006 | supercell, mesh and strain; the expansion's bar |
| Debye temperature of the hot limit, from the mean square frequency (K) | 360 | not calculated | nothing |

The linear expansion of S3 at 300 K, to first order and in 10⁻⁶/K, is:

| Run | Along a | Along b | Along c | Least principal value | Middle | Greatest |
| --- | --- | --- | --- | --- | --- | --- |
| Main | 6.4 | 38.2 | 39.5 | 6.0 | 38.2 | 39.9 |
| Repeated with other settings | 9.6 | 38.9 | 37.7 | 9.3 | 38.1 | 38.9 |

As a test, six supercells were drawn from the harmonic phonons' own distribution of displacements, with zero-point motion. This is the rms force that the harmonic constants miss in them, as a share of the whole, at the first of 100, 300 and 600 K where it passes 40%. The test's supercell is smaller than the phonons', and has harmonic constants of its own. A large share need not shift an element's mean frequency much.

| T (K) | All atoms of S3 | F | S | Cs | Re |
| --- | --- | --- | --- | --- | --- |
| 300 | 27% | 45% | 27% | 39% | 20% |
| 600 | 41% | 67% | 39% | 57% | 25% |

No bar covers anharmonicity beyond the quasi-harmonic level or the functional's error. The test against DFT enters only as overall ratios of the forces in a fixed cell, and strains nothing, so the potential's error can be far over these bars, most of all in the bulk modulus. In S3 41% of the rms force at 600 K isn't harmonic, so its values at that temperature and above are rough. For F in S3 45% of the rms force isn't harmonic at 300 K, so that element's motion is rough from there. No separate long-range electric term is added to the phonons, so the splitting of longitudinal from transverse optical modes is missing at Γ and rough near it. Values above room temperature assume that the phase survives.
